# Valence photoemission: Li5H2NO2, polymorph S26

The nominal charges in Li5H2NO2 are Li +1, H +1, N -3 and O -2.

An X-ray ejects a valence electron from close to a nucleus, where its orbital is much as in the free atom. So the spectrum is the density of filled states, with each element's s, p, d and f parts weighted by that atomic shell's cross-section: I(E) = Σ (σ/s) × D(E), with s the share that is explained below. The weights fall at different rates as the photons harden, so two photon energies tell the orbitals apart.

The states are from r²SCAN, at a cutoff of 500 eV, on the structure that r²SCAN+rVV10 relaxed, and are repeated in LAK, a meta-GGA of another design, for an error bar. Their energies are Kohn–Sham levels, which put localised bands at too small a binding energy. Spin–orbit splitting, satellites, lifetimes and the angle of emission are left out. Spectra are broadened to 0.6 eV at half height.

A cross-section is for a whole electron, while D(E) counts only the part of each state that lies inside the atoms' spheres. So each cross-section is divided by the share of the free atom's orbital that lies inside the same sphere. That is rough where the share is small, as for a cation's empty outer shells.

Nothing bound by more than 34 eV is shown.

Polymorph S26 has the space group P1 and 60 atoms in its cell.

For reference, Li2O and LiH2N are relaxed in the same way and put through the same calculation. They made up the lowest mixture of competing phases at 0 K in the learned potential of the structure search. DFT may favour another mixture, so a sample that split could hold other phases, with other spectra.

The cross-sections are calculated for free atoms in their ground configurations, in the Hartree–Fock–Slater model, without relativity. For each electron of a shell l they are σ = (4π²αω/3)[l R(l − 1)² + (l + 1) R(l + 1)²]/(2l + 1), with R the radial dipole integral to the continuum. Each orbital is given the cross-section of the element's outermost shell of that kind. Where the filled s or p shell beneath is in the valence too, states within 6 eV of that deep band's peak are given the deep shell's cross-section instead. A d or f part with no such shell in the valence is mostly the neighbours' tails, and gets no weight.

| Shell | Level in the free atom (eV) | Barns per electron at 1.5 keV | Barns per electron at 6 keV | Radius set for the sphere (Å) | Share inside it |
| --- | --- | --- | --- | --- | --- |
| H 1s | -13.6 | 2.94 | 0.0263 | 0.6 | 0.396 |
| H 2p | -3.4 | 0.000827 | 0.00000186 | 0.6 | 0.00616 |
| Li 2s | -5.5 | 10.7 | 0.123 | 1.28 | 0.203 |
| Li 2p | -3.5 | 0.0302 | 0.0000921 | 1.28 | 0.132 |
| N 2s | -23.1 | 576 | 10.3 | 0.85 | 0.757 |
| N 2p | -11.5 | 28.1 | 0.124 | 0.85 | 0.681 |
| O 2s | -29.2 | 934 | 18.3 | 0.85 | 0.85 |
| O 2p | -14.2 | 63.5 | 0.31 | 0.85 | 0.778 |

## Li5H2NO2, polymorph S26

In r²SCAN, on a 6×4×2 mesh, the highest filled level is at 0.9148 eV. The settings and the last cycles are below, and then, as a sample of VASP's projections, those of the highest filled band at the first k-point. The atoms are 12 H, 30 Li, 6 N, 12 O, in that order.

```
ENCUT = 500
ISMEAR = 0
SIGMA = 0.03
METAGGA = R2SCAN
LORBIT = 1
RWIGS = 0.6 1.28 0.85 0.85

       N       E                     dE             d eps       ncg     rms          rms(c)
DAV:   8    -0.376697606850E+03   -0.25606E-03   -0.17100E-03 12176   0.160E-01    0.280E-02
DAV:   9    -0.376697606303E+03    0.54778E-06   -0.13115E-04  9408   0.393E-02
   1 F= -.37669761E+03 E0= -.37669761E+03  d E =-.159593E-17

band   102 # energy    0.91482757 # occ.  2.00000000
ion      s     py     pz     px    dxy    dyz    dz2    dxz  x2-y2    tot
    1  0.001  0.000  0.001  0.000  0.000  0.000  0.000  0.000  0.000  0.003
    2  0.000  0.000  0.000  0.000  0.000  0.000  0.000  0.000  0.000  0.000
    3  0.000  0.003  0.000  0.001  0.000  0.000  0.000  0.000  0.000  0.004
    4  0.000  0.000  0.000  0.000  0.000  0.000  0.000  0.000  0.000  0.000
    5  0.000  0.001  0.000  0.000  0.000  0.000  0.000  0.000  0.000  0.002
    6  0.000  0.000  0.000  0.000  0.000  0.000  0.000  0.000  0.000  0.000
    7  0.000  0.001  0.000  0.000  0.000  0.000  0.000  0.000  0.000  0.002
    8  0.000  0.000  0.000  0.000  0.000  0.000  0.000  0.000  0.000  0.000
    9  0.000  0.003  0.000  0.001  0.000  0.000  0.000  0.000  0.000  0.004
   10  0.000  0.000  0.000  0.000  0.000  0.000  0.000  0.000  0.000  0.000
   11  0.001  0.000  0.001  0.000  0.000  0.000  0.000  0.000  0.000  0.003
   12  0.000  0.000  0.000  0.000  0.000  0.000  0.000  0.000  0.000  0.000
   13  0.000  0.000  0.000  0.000  0.000  0.000  0.000  0.000  0.000  0.000
   14  0.001  0.004  0.002  0.001  0.000  0.000  0.000  0.008  0.000  0.017
   15  0.000  0.001  0.000  0.001  0.000  0.000  0.000  0.003  0.000  0.004
   16  0.000  0.000  0.000  0.000  0.000  0.000  0.000  0.000  0.000  0.000
   17  0.000  0.004  0.000  0.000  0.000  0.000  0.000  0.008  0.000  0.013
   18  0.000  0.000  0.000  0.001  0.000  0.000  0.000  0.003  0.000  0.004
   19  0.000  0.000  0.000  0.000  0.000  0.000  0.000  0.000  0.000  0.000
   20  0.000  0.000  0.000  0.000  0.000  0.000  0.000  0.000  0.000  0.000
   21  0.000  0.000  0.000  0.001  0.000  0.000  0.000  0.001  0.000  0.002
   22  0.000  0.000  0.000  0.000  0.000  0.000  0.000  0.000  0.000  0.001
   23  0.000  0.000  0.000  0.000  0.000  0.000  0.000  0.000  0.000  0.000
   24  0.000  0.008  0.000  0.007  0.000  0.001  0.000  0.002  0.000  0.018
   25  0.000  0.001  0.000  0.001  0.000  0.000  0.000  0.003  0.000  0.005
   26  0.000  0.000  0.000  0.000  0.000  0.000  0.000  0.000  0.000  0.000
   27  0.000  0.004  0.000  0.000  0.000  0.000  0.000  0.008  0.000  0.013
   28  0.000  0.001  0.000  0.004  0.000  0.000  0.000  0.001  0.000  0.006
   29  0.000  0.000  0.000  0.000  0.000  0.000  0.000  0.000  0.000  0.000
   30  0.000  0.000  0.000  0.000  0.000  0.000  0.000  0.000  0.000  0.000
   31  0.000  0.001  0.000  0.001  0.000  0.000  0.000  0.001  0.000  0.003
   32  0.000  0.000  0.000  0.000  0.000  0.000  0.000  0.000  0.000  0.001
   33  0.000  0.000  0.000  0.000  0.000  0.000  0.000  0.000  0.000  0.000
   34  0.001  0.004  0.002  0.001  0.000  0.000  0.000  0.008  0.000  0.017
   35  0.000  0.003  0.000  0.003  0.000  0.001  0.000  0.003  0.000  0.010
   36  0.000  0.000  0.000  0.000  0.000  0.000  0.000  0.000  0.000  0.000
   37  0.000  0.001  0.000  0.001  0.000  0.000  0.000  0.002  0.000  0.004
   38  0.000  0.000  0.000  0.001  0.000  0.000  0.000  0.003  0.000  0.004
   39  0.000  0.000  0.000  0.000  0.000  0.000  0.000  0.000  0.000  0.000
   40  0.000  0.000  0.000  0.000  0.000  0.000  0.000  0.000  0.000  0.000
   41  0.000  0.000  0.000  0.001  0.000  0.000  0.000  0.001  0.000  0.002
   42  0.000  0.000  0.000  0.000  0.000  0.000  0.000  0.000  0.000  0.001
   43  0.000  0.001  0.000  0.001  0.000  0.000  0.000  0.000  0.000  0.001
   44  0.000  0.163  0.000  0.019  0.000  0.000  0.000  0.000  0.000  0.182
   45  0.000  0.001  0.000  0.000  0.000  0.000  0.000  0.000  0.000  0.002
   46  0.000  0.049  0.020  0.007  0.000  0.000  0.000  0.000  0.000  0.076
   47  0.000  0.001  0.001  0.000  0.000  0.000  0.000  0.000  0.000  0.002
   48  0.000  0.048  0.020  0.007  0.000  0.000  0.000  0.000  0.000  0.075
   49  0.000  0.010  0.000  0.001  0.000  0.000  0.000  0.000  0.000  0.011
   50  0.000  0.002  0.000  0.000  0.000  0.000  0.000  0.000  0.000  0.002
   51  0.000  0.000  0.000  0.000  0.000  0.000  0.000  0.000  0.000  0.000
   52  0.000  0.076  0.000  0.002  0.000  0.000  0.000  0.000  0.000  0.078
   53  0.000  0.017  0.000  0.001  0.000  0.000  0.000  0.000  0.000  0.018
   54  0.000  0.002  0.000  0.000  0.000  0.000  0.000  0.000  0.000  0.002
   55  0.000  0.000  0.000  0.000  0.000  0.000  0.000  0.000  0.000  0.000
   56  0.000  0.057  0.002  0.003  0.000  0.000  0.000  0.000  0.000  0.062
   57  0.000  0.017  0.000  0.001  0.000  0.000  0.000  0.000  0.000  0.018
   58  0.000  0.001  0.000  0.000  0.000  0.000  0.000  0.000  0.000  0.001
   59  0.000  0.000  0.000  0.000  0.000  0.000  0.000  0.000  0.000  0.000
   60  0.000  0.056  0.002  0.003  0.000  0.000  0.000  0.000  0.000  0.062
tot    0.007  0.539  0.052  0.072  0.001  0.005  0.001  0.056  0.001  0.734
```

In LAK, on a 6×4×2 mesh, the highest filled level is at 0.9942 eV. The settings and the last cycles are below, and then, as a sample of VASP's projections, those of the highest filled band at the first k-point. The atoms are 12 H, 30 Li, 6 N, 12 O, in that order.

```
ENCUT = 500
ISMEAR = 0
SIGMA = 0.03
METAGGA = LAK
LORBIT = 1
RWIGS = 0.6 1.28 0.85 0.85

       N       E                     dE             d eps       ncg     rms          rms(c)
DAV:   8    -0.356896074206E+03    0.13520E-04   -0.24595E-03 11736   0.196E-01    0.488E-02
DAV:   9    -0.356896086482E+03   -0.12275E-04   -0.32875E-04 11296   0.705E-02
   1 F= -.35689609E+03 E0= -.35689609E+03  d E =-.402419E-38

band   102 # energy    0.99420583 # occ.  2.00000000
ion      s     py     pz     px    dxy    dyz    dz2    dxz  x2-y2    tot
    1  0.001  0.000  0.001  0.000  0.000  0.000  0.000  0.000  0.000  0.003
    2  0.000  0.000  0.000  0.000  0.000  0.000  0.000  0.000  0.000  0.000
    3  0.000  0.002  0.000  0.001  0.000  0.000  0.000  0.000  0.000  0.004
    4  0.000  0.000  0.000  0.000  0.000  0.000  0.000  0.000  0.000  0.000
    5  0.000  0.001  0.000  0.000  0.000  0.000  0.000  0.000  0.000  0.002
    6  0.000  0.000  0.000  0.000  0.000  0.000  0.000  0.000  0.000  0.000
    7  0.000  0.001  0.000  0.000  0.000  0.000  0.000  0.000  0.000  0.002
    8  0.000  0.000  0.000  0.000  0.000  0.000  0.000  0.000  0.000  0.000
    9  0.000  0.002  0.000  0.001  0.000  0.000  0.000  0.000  0.000  0.004
   10  0.000  0.000  0.000  0.000  0.000  0.000  0.000  0.000  0.000  0.000
   11  0.001  0.000  0.001  0.000  0.000  0.000  0.000  0.000  0.000  0.003
   12  0.000  0.000  0.000  0.000  0.000  0.000  0.000  0.000  0.000  0.000
   13  0.000  0.000  0.000  0.000  0.000  0.000  0.000  0.000  0.000  0.000
   14  0.001  0.004  0.002  0.001  0.000  0.000  0.000  0.009  0.000  0.017
   15  0.000  0.001  0.000  0.001  0.000  0.000  0.000  0.003  0.000  0.005
   16  0.000  0.000  0.000  0.000  0.000  0.000  0.000  0.000  0.000  0.000
   17  0.000  0.004  0.000  0.000  0.000  0.000  0.000  0.008  0.000  0.012
   18  0.000  0.000  0.000  0.001  0.000  0.000  0.000  0.003  0.000  0.004
   19  0.000  0.000  0.000  0.000  0.000  0.000  0.000  0.000  0.000  0.000
   20  0.000  0.000  0.000  0.000  0.000  0.000  0.000  0.000  0.000  0.000
   21  0.000  0.000  0.000  0.001  0.000  0.000  0.000  0.001  0.000  0.002
   22  0.000  0.000  0.000  0.000  0.000  0.000  0.000  0.000  0.000  0.001
   23  0.000  0.000  0.000  0.000  0.000  0.000  0.000  0.000  0.000  0.000
   24  0.000  0.008  0.000  0.006  0.000  0.001  0.000  0.002  0.000  0.017
   25  0.000  0.001  0.000  0.001  0.000  0.000  0.000  0.003  0.000  0.005
   26  0.000  0.000  0.000  0.000  0.000  0.000  0.000  0.000  0.000  0.000
   27  0.000  0.004  0.000  0.000  0.000  0.000  0.000  0.008  0.000  0.013
   28  0.000  0.001  0.000  0.004  0.000  0.000  0.000  0.002  0.000  0.007
   29  0.000  0.000  0.000  0.000  0.000  0.000  0.000  0.000  0.000  0.000
   30  0.000  0.000  0.000  0.000  0.000  0.000  0.000  0.000  0.000  0.000
   31  0.000  0.001  0.000  0.001  0.000  0.000  0.000  0.001  0.000  0.003
   32  0.000  0.000  0.000  0.000  0.000  0.000  0.000  0.001  0.000  0.001
   33  0.000  0.000  0.000  0.000  0.000  0.000  0.000  0.000  0.000  0.000
   34  0.001  0.004  0.002  0.001  0.000  0.000  0.000  0.009  0.000  0.016
   35  0.000  0.003  0.000  0.003  0.000  0.001  0.000  0.003  0.000  0.010
   36  0.000  0.000  0.000  0.000  0.000  0.000  0.000  0.000  0.000  0.000
   37  0.000  0.001  0.000  0.001  0.000  0.000  0.000  0.003  0.000  0.005
   38  0.000  0.001  0.000  0.001  0.000  0.000  0.000  0.003  0.000  0.004
   39  0.000  0.000  0.000  0.000  0.000  0.000  0.000  0.000  0.000  0.000
   40  0.000  0.000  0.000  0.000  0.000  0.000  0.000  0.000  0.000  0.000
   41  0.000  0.000  0.000  0.001  0.000  0.000  0.000  0.001  0.000  0.002
   42  0.000  0.000  0.000  0.000  0.000  0.000  0.000  0.000  0.000  0.001
   43  0.000  0.001  0.000  0.001  0.000  0.000  0.000  0.000  0.000  0.001
   44  0.000  0.154  0.000  0.018  0.000  0.000  0.000  0.000  0.000  0.172
   45  0.000  0.001  0.000  0.000  0.000  0.000  0.000  0.000  0.000  0.002
   46  0.000  0.045  0.018  0.007  0.000  0.000  0.000  0.000  0.000  0.070
   47  0.000  0.001  0.000  0.000  0.000  0.000  0.000  0.000  0.000  0.002
   48  0.000  0.044  0.018  0.006  0.000  0.000  0.000  0.000  0.000  0.069
   49  0.000  0.012  0.000  0.001  0.000  0.000  0.000  0.000  0.000  0.013
   50  0.000  0.002  0.000  0.000  0.000  0.000  0.000  0.000  0.000  0.002
   51  0.000  0.000  0.000  0.000  0.000  0.000  0.000  0.000  0.000  0.000
   52  0.000  0.081  0.000  0.002  0.000  0.000  0.000  0.000  0.000  0.082
   53  0.000  0.019  0.000  0.001  0.000  0.000  0.000  0.000  0.000  0.020
   54  0.000  0.002  0.000  0.000  0.000  0.000  0.000  0.000  0.000  0.002
   55  0.000  0.000  0.000  0.000  0.000  0.000  0.000  0.000  0.000  0.000
   56  0.000  0.064  0.002  0.003  0.000  0.000  0.000  0.000  0.000  0.068
   57  0.000  0.019  0.000  0.001  0.000  0.000  0.000  0.000  0.000  0.020
   58  0.000  0.002  0.000  0.000  0.000  0.000  0.000  0.000  0.000  0.002
   59  0.000  0.000  0.000  0.000  0.000  0.000  0.000  0.000  0.000  0.000
   60  0.000  0.064  0.002  0.003  0.000  0.000  0.000  0.000  0.000  0.068
tot    0.007  0.549  0.047  0.069  0.001  0.005  0.001  0.059  0.001  0.739
```

The filled states of r²SCAN, per eV and atom, summed from VASP's projections with a Gaussian of standard deviation 0.15 eV, and the two spectra in barns per eV and atom, are below. Rows with next to no filled states are left out.

| Binding energy (eV) | H s | H p | Li s | Li p | Li d | N s | N p | O s | O p | At 1.5 keV | At 6 keV |
| --- | --- | --- | --- | --- | --- | --- | --- | --- | --- | --- | --- |
| -0.2 | 0.000 | 0.000 | 0.000 | 0.001 | 0.001 | 0.000 | 0.004 | 0.000 | 0.006 | 2.31 | 0.0121 |
| 0.0 | 0.000 | 0.001 | 0.001 | 0.008 | 0.007 | 0.000 | 0.023 | 0.000 | 0.047 | 6.33 | 0.0333 |
| 0.2 | 0.001 | 0.001 | 0.003 | 0.021 | 0.017 | 0.000 | 0.037 | 0.000 | 0.130 | 11.9 | 0.0627 |
| 0.4 | 0.001 | 0.001 | 0.006 | 0.034 | 0.023 | 0.000 | 0.040 | 0.000 | 0.187 | 17.1 | 0.0912 |
| 0.6 | 0.001 | 0.002 | 0.009 | 0.047 | 0.025 | 0.001 | 0.049 | 0.000 | 0.226 | 21.7 | 0.116 |
| 0.8 | 0.001 | 0.002 | 0.014 | 0.059 | 0.029 | 0.001 | 0.057 | 0.000 | 0.273 | 25.8 | 0.139 |
| 1.0 | 0.001 | 0.003 | 0.019 | 0.069 | 0.032 | 0.001 | 0.076 | 0.000 | 0.309 | 28.9 | 0.158 |
| 1.2 | 0.001 | 0.003 | 0.023 | 0.074 | 0.031 | 0.001 | 0.068 | 0.000 | 0.322 | 30.3 | 0.168 |
| 1.4 | 0.001 | 0.001 | 0.027 | 0.073 | 0.027 | 0.001 | 0.039 | 0.000 | 0.320 | 30 | 0.17 |
| 1.6 | 0.001 | 0.001 | 0.032 | 0.069 | 0.024 | 0.001 | 0.028 | 0.000 | 0.305 | 28.8 | 0.169 |
| 1.8 | 0.002 | 0.001 | 0.034 | 0.066 | 0.020 | 0.001 | 0.029 | 0.000 | 0.274 | 26.9 | 0.163 |
| 2.0 | 0.002 | 0.001 | 0.035 | 0.067 | 0.017 | 0.001 | 0.028 | 0.000 | 0.254 | 24.4 | 0.152 |
| 2.2 | 0.002 | 0.001 | 0.034 | 0.055 | 0.012 | 0.001 | 0.026 | 0.000 | 0.201 | 21.5 | 0.142 |
| 2.4 | 0.005 | 0.001 | 0.031 | 0.047 | 0.009 | 0.003 | 0.031 | 0.000 | 0.155 | 19.7 | 0.142 |
| 2.6 | 0.008 | 0.001 | 0.031 | 0.053 | 0.008 | 0.005 | 0.041 | 0.000 | 0.152 | 19 | 0.151 |
| 2.8 | 0.010 | 0.001 | 0.032 | 0.049 | 0.006 | 0.006 | 0.049 | 0.000 | 0.131 | 17.6 | 0.153 |
| 3.0 | 0.013 | 0.002 | 0.027 | 0.034 | 0.004 | 0.007 | 0.060 | 0.000 | 0.077 | 13.9 | 0.131 |
| 3.2 | 0.008 | 0.001 | 0.013 | 0.015 | 0.002 | 0.004 | 0.035 | 0.000 | 0.029 | 8.44 | 0.0854 |
| 3.4 | 0.002 | 0.000 | 0.002 | 0.003 | 0.000 | 0.001 | 0.007 | 0.000 | 0.004 | 3.75 | 0.0403 |
| 3.6 | 0.000 | 0.000 | 0.000 | 0.001 | 0.000 | 0.000 | 0.002 | 0.000 | 0.000 | 2.23 | 0.0267 |
| 3.8 | 0.005 | 0.001 | 0.003 | 0.006 | 0.001 | 0.002 | 0.019 | 0.000 | 0.002 | 4.08 | 0.0522 |
| 4.0 | 0.015 | 0.002 | 0.011 | 0.016 | 0.003 | 0.007 | 0.060 | 0.000 | 0.007 | 7.18 | 0.0937 |
| 4.2 | 0.017 | 0.002 | 0.013 | 0.015 | 0.003 | 0.009 | 0.066 | 0.000 | 0.007 | 8.02 | 0.107 |
| 4.4 | 0.007 | 0.001 | 0.006 | 0.006 | 0.002 | 0.005 | 0.029 | 0.000 | 0.003 | 5.5 | 0.0744 |
| 4.6 | 0.001 | 0.000 | 0.001 | 0.001 | 0.000 | 0.001 | 0.004 | 0.000 | 0.000 | 2.29 | 0.0314 |
| 5.0 | 0.000 | 0.000 | 0.000 | 0.000 | 0.000 | 0.000 | 0.000 | 0.000 | 0.000 | 0.32 | 0.00286 |
| 5.2 | 0.006 | 0.000 | 0.000 | 0.000 | 0.000 | 0.000 | 0.008 | 0.000 | 0.000 | 0.742 | 0.00545 |
| 5.4 | 0.023 | 0.001 | 0.001 | 0.001 | 0.001 | 0.000 | 0.032 | 0.000 | 0.000 | 1.29 | 0.0095 |
| 5.6 | 0.020 | 0.001 | 0.001 | 0.001 | 0.000 | 0.000 | 0.027 | 0.000 | 0.000 | 1.48 | 0.0111 |
| 5.8 | 0.013 | 0.001 | 0.000 | 0.001 | 0.000 | 0.000 | 0.018 | 0.000 | 0.000 | 1.55 | 0.012 |
| 6.0 | 0.023 | 0.001 | 0.001 | 0.002 | 0.001 | 0.001 | 0.030 | 0.000 | 0.000 | 1.95 | 0.0153 |
| 6.2 | 0.033 | 0.002 | 0.001 | 0.003 | 0.001 | 0.001 | 0.044 | 0.000 | 0.000 | 2.43 | 0.0189 |
| 6.4 | 0.036 | 0.002 | 0.001 | 0.003 | 0.001 | 0.001 | 0.048 | 0.000 | 0.000 | 2.57 | 0.0199 |
| 6.6 | 0.028 | 0.001 | 0.001 | 0.002 | 0.001 | 0.001 | 0.036 | 0.000 | 0.000 | 2.41 | 0.0188 |
| 6.8 | 0.027 | 0.001 | 0.001 | 0.003 | 0.001 | 0.001 | 0.034 | 0.000 | 0.000 | 2.29 | 0.0179 |
| 7.0 | 0.032 | 0.002 | 0.002 | 0.003 | 0.001 | 0.001 | 0.041 | 0.000 | 0.000 | 2.27 | 0.0175 |
| 7.2 | 0.029 | 0.002 | 0.002 | 0.003 | 0.001 | 0.001 | 0.037 | 0.000 | 0.000 | 2.02 | 0.0155 |
| 7.4 | 0.020 | 0.001 | 0.001 | 0.002 | 0.001 | 0.000 | 0.025 | 0.000 | 0.000 | 1.38 | 0.0106 |
| 7.6 | 0.003 | 0.000 | 0.000 | 0.000 | 0.000 | 0.000 | 0.004 | 0.000 | 0.000 | 0.634 | 0.00489 |
| 15.0 | 0.002 | 0.000 | 0.000 | 0.000 | 0.000 | 0.006 | 0.000 | 0.000 | 0.000 | 12.1 | 0.215 |
| 15.2 | 0.012 | 0.002 | 0.000 | 0.001 | 0.001 | 0.035 | 0.002 | 0.000 | 0.000 | 31.4 | 0.562 |
| 15.4 | 0.027 | 0.004 | 0.001 | 0.002 | 0.001 | 0.076 | 0.004 | 0.001 | 0.000 | 60.1 | 1.09 |
| 15.6 | 0.031 | 0.004 | 0.002 | 0.004 | 0.002 | 0.085 | 0.004 | 0.017 | 0.000 | 101 | 1.87 |
| 15.8 | 0.020 | 0.003 | 0.005 | 0.011 | 0.005 | 0.054 | 0.003 | 0.105 | 0.000 | 156 | 2.97 |
| 16.0 | 0.011 | 0.002 | 0.007 | 0.016 | 0.008 | 0.032 | 0.002 | 0.177 | 0.000 | 215 | 4.13 |
| 16.2 | 0.020 | 0.003 | 0.009 | 0.019 | 0.009 | 0.057 | 0.003 | 0.223 | 0.000 | 253 | 4.87 |
| 16.4 | 0.026 | 0.004 | 0.009 | 0.017 | 0.008 | 0.073 | 0.004 | 0.185 | 0.000 | 257 | 4.93 |
| 16.6 | 0.025 | 0.003 | 0.008 | 0.016 | 0.007 | 0.066 | 0.003 | 0.171 | 0.000 | 241 | 4.63 |
| 16.8 | 0.014 | 0.002 | 0.009 | 0.015 | 0.007 | 0.038 | 0.002 | 0.183 | 0.000 | 218 | 4.21 |
| 17.0 | 0.003 | 0.000 | 0.007 | 0.012 | 0.006 | 0.009 | 0.000 | 0.152 | 0.000 | 190 | 3.69 |
| 17.2 | 0.000 | 0.000 | 0.008 | 0.013 | 0.006 | 0.001 | 0.000 | 0.179 | 0.000 | 148 | 2.88 |
| 17.4 | 0.000 | 0.000 | 0.003 | 0.003 | 0.002 | 0.000 | 0.000 | 0.052 | 0.000 | 82.5 | 1.61 |
| 17.6 | 0.000 | 0.000 | 0.000 | 0.000 | 0.000 | 0.000 | 0.000 | 0.003 | 0.000 | 27.8 | 0.542 |

The peaks at 1.5 keV are below. A peak's place in LAK is the energy that has the same share of the electrons above it.

| Phase | Binding energy (eV) | In LAK (eV) | Height (b/eV per atom) | Made of |
| --- | --- | --- | --- | --- |
| S26 | 1.3 ± <0.1 | 1.3 | 30.3 | O p 85% |
| S26 | 4.1 ± <0.1 | 4.1 | 8.06 | N s 60%, N p 26% |
| S26 | 6.4 ± 0.1 | 6.5 | 2.57 | N p 68%, N s 20% |
| S26 | 16.3 ± 0.4 | 16.7 | 259 | O s 82%, N s 18% |

## Li2O, a competing phase

In r²SCAN, on a 10×10×10 mesh, the highest filled level is at 0.8313 eV. The settings and the last cycles are below, and then, as a sample of VASP's projections, those of the highest filled band at the first k-point. The atoms are 2 Li, 1 O, in that order.

```
ENCUT = 500
ISMEAR = 0
SIGMA = 0.03
METAGGA = R2SCAN
LORBIT = 1
RWIGS = 1.28 0.85

       N       E                     dE             d eps       ncg     rms          rms(c)
DAV:   6    -0.202587233504E+02   -0.95635E-05   -0.22768E-07  1312   0.304E-03    0.889E-04
DAV:   7    -0.202587258336E+02   -0.24832E-05   -0.29055E-08   832   0.191E-03
   1 F= -.20258726E+02 E0= -.20258726E+02  d E =-.119187E-47

band     6 # energy    0.83134166 # occ.  2.00000000
ion      s     py     pz     px    dxy    dyz    dz2    dxz  x2-y2    tot
    1  0.000  0.009  0.000  0.009  0.000  0.027  0.000  0.027  0.000  0.072
    2  0.000  0.009  0.000  0.009  0.000  0.027  0.000  0.027  0.000  0.072
    3  0.000  0.344  0.000  0.342  0.000  0.000  0.000  0.000  0.000  0.686
tot    0.000  0.361  0.000  0.359  0.000  0.054  0.000  0.055  0.000  0.829
```

In LAK, on a 10×10×10 mesh, the highest filled level is at 0.9565 eV. The settings and the last cycles are below, and then, as a sample of VASP's projections, those of the highest filled band at the first k-point. The atoms are 2 Li, 1 O, in that order.

```
ENCUT = 500
ISMEAR = 0
SIGMA = 0.03
METAGGA = LAK
LORBIT = 1
RWIGS = 1.28 0.85

       N       E                     dE             d eps       ncg     rms          rms(c)
DAV:   6    -0.189483581443E+02    0.38871E-04   -0.16535E-04  2256   0.977E-02    0.458E-03
DAV:   7    -0.189483606652E+02   -0.25209E-05   -0.11631E-06  1712   0.845E-03
   1 F= -.18948361E+02 E0= -.18948361E+02  d E =-.742788E-21

band     6 # energy    0.95647770 # occ.  2.00000000
ion      s     py     pz     px    dxy    dyz    dz2    dxz  x2-y2    tot
    1  0.000  0.006  0.006  0.006  0.018  0.018  0.000  0.018  0.000  0.072
    2  0.000  0.006  0.006  0.006  0.018  0.018  0.000  0.018  0.000  0.072
    3  0.000  0.229  0.226  0.229  0.000  0.000  0.000  0.000  0.000  0.683
tot    0.000  0.241  0.237  0.241  0.036  0.037  0.000  0.037  0.000  0.828
```

The filled states of r²SCAN, per eV and atom, summed from VASP's projections with a Gaussian of standard deviation 0.15 eV, and the two spectra in barns per eV and atom, are below. Rows with next to no filled states are left out.

| Binding energy (eV) | Li s | Li p | Li d | O s | O p | At 1.5 keV | At 6 keV |
| --- | --- | --- | --- | --- | --- | --- | --- |
| -0.4 | 0.000 | 0.000 | 0.000 | 0.000 | 0.001 | 1.02 | 0.00504 |
| -0.2 | 0.000 | 0.001 | 0.002 | 0.000 | 0.016 | 4.52 | 0.0225 |
| 0.0 | 0.000 | 0.010 | 0.016 | 0.000 | 0.112 | 13.1 | 0.0654 |
| 0.2 | 0.003 | 0.036 | 0.042 | 0.000 | 0.318 | 26.5 | 0.133 |
| 0.4 | 0.006 | 0.078 | 0.062 | 0.000 | 0.523 | 40.5 | 0.205 |
| 0.6 | 0.014 | 0.116 | 0.070 | 0.000 | 0.650 | 50.6 | 0.26 |
| 0.8 | 0.027 | 0.138 | 0.065 | 0.001 | 0.681 | 55.2 | 0.289 |
| 1.0 | 0.037 | 0.148 | 0.053 | 0.001 | 0.644 | 55.5 | 0.296 |
| 1.2 | 0.059 | 0.154 | 0.045 | 0.001 | 0.641 | 52.7 | 0.29 |
| 1.4 | 0.074 | 0.121 | 0.036 | 0.001 | 0.538 | 45.4 | 0.26 |
| 1.6 | 0.064 | 0.066 | 0.022 | 0.001 | 0.329 | 35.5 | 0.213 |
| 1.8 | 0.052 | 0.065 | 0.014 | 0.001 | 0.251 | 29 | 0.181 |
| 2.0 | 0.059 | 0.095 | 0.012 | 0.001 | 0.292 | 27.4 | 0.173 |
| 2.2 | 0.065 | 0.103 | 0.009 | 0.001 | 0.294 | 26.1 | 0.163 |
| 2.4 | 0.061 | 0.085 | 0.006 | 0.001 | 0.240 | 21.3 | 0.133 |
| 2.6 | 0.039 | 0.047 | 0.002 | 0.000 | 0.134 | 13.9 | 0.0862 |
| 2.8 | 0.016 | 0.017 | 0.001 | 0.000 | 0.050 | 6.87 | 0.0425 |
| 3.0 | 0.002 | 0.002 | 0.000 | 0.000 | 0.007 | 2.41 | 0.0149 |
| 15.8 | 0.001 | 0.003 | 0.001 | 0.031 | 0.000 | 211 | 4.12 |
| 16.0 | 0.012 | 0.040 | 0.020 | 0.439 | 0.000 | 555 | 10.8 |
| 16.2 | 0.044 | 0.099 | 0.050 | 1.184 | 0.000 | 807 | 15.8 |
| 16.4 | 0.038 | 0.048 | 0.024 | 0.665 | 0.000 | 653 | 12.7 |
| 16.6 | 0.008 | 0.005 | 0.002 | 0.089 | 0.000 | 296 | 5.77 |
| 16.8 | 0.000 | 0.000 | 0.000 | 0.003 | 0.000 | 75.6 | 1.48 |

The peaks at 1.5 keV are below. A peak's place in LAK is the energy that has the same share of the electrons above it.

| Phase | Binding energy (eV) | In LAK (eV) | Height (b/eV per atom) | Made of |
| --- | --- | --- | --- | --- |
| Li2O | 0.9 ± <0.1 | 0.9 | 55.7 | O p 95% |
| Li2O | 16.2 ± 0.5 | 16.7 | 807 | O s 100% |

## LiH2N, a competing phase

In r²SCAN, on a 6×6×5 mesh, the highest filled level is at -0.2764 eV. The settings and the last cycles are below, and then, as a sample of VASP's projections, those of the highest filled band at the first k-point. The atoms are 8 H, 4 Li, 4 N, in that order.

```
ENCUT = 500
ISMEAR = 0
SIGMA = 0.03
METAGGA = R2SCAN
LORBIT = 1
RWIGS = 0.6 1.28 0.85

       N       E                     dE             d eps       ncg     rms          rms(c)
DAV:   5    -0.899116698907E+02    0.34420E-04   -0.23501E-05  5579   0.399E-02    0.100E-02
DAV:   6    -0.899116775897E+02   -0.76989E-05   -0.56071E-06  4620   0.235E-02
   1 F= -.89911678E+02 E0= -.89911678E+02  d E =-.259284E-46

band    20 # energy   -0.47608709 # occ.  2.00000000
ion      s     py     pz     px    dxy    dyz    dz2    dxz  x2-y2    tot
    1  0.002  0.000  0.000  0.000  0.000  0.000  0.000  0.000  0.000  0.002
    2  0.001  0.001  0.001  0.003  0.000  0.000  0.000  0.000  0.000  0.006
    3  0.001  0.001  0.001  0.003  0.000  0.000  0.000  0.000  0.000  0.006
    4  0.002  0.000  0.000  0.000  0.000  0.000  0.000  0.000  0.000  0.002
    5  0.000  0.000  0.000  0.000  0.000  0.000  0.000  0.000  0.000  0.000
    6  0.000  0.000  0.000  0.000  0.000  0.000  0.000  0.000  0.000  0.000
    7  0.002  0.001  0.002  0.001  0.000  0.000  0.001  0.000  0.000  0.007
    8  0.002  0.001  0.002  0.001  0.000  0.000  0.001  0.000  0.000  0.007
    9  0.000  0.025  0.000  0.012  0.000  0.004  0.000  0.005  0.000  0.045
   10  0.000  0.015  0.000  0.017  0.000  0.004  0.000  0.003  0.000  0.039
   11  0.000  0.006  0.000  0.000  0.000  0.004  0.000  0.006  0.000  0.016
   12  0.000  0.008  0.000  0.006  0.000  0.004  0.000  0.001  0.000  0.018
   13  0.001  0.005  0.008  0.001  0.000  0.000  0.000  0.000  0.000  0.014
   14  0.001  0.056  0.046  0.139  0.000  0.000  0.000  0.000  0.000  0.243
   15  0.001  0.056  0.045  0.138  0.000  0.000  0.000  0.000  0.000  0.240
   16  0.001  0.005  0.008  0.001  0.000  0.000  0.000  0.000  0.000  0.015
tot    0.013  0.181  0.113  0.321  0.001  0.016  0.001  0.014  0.002  0.662
```

In LAK, on a 6×6×5 mesh, the highest filled level is at -0.2838 eV. The settings and the last cycles are below, and then, as a sample of VASP's projections, those of the highest filled band at the first k-point. The atoms are 8 H, 4 Li, 4 N, in that order.

```
ENCUT = 500
ISMEAR = 0
SIGMA = 0.03
METAGGA = LAK
LORBIT = 1
RWIGS = 0.6 1.28 0.85

       N       E                     dE             d eps       ncg     rms          rms(c)
DAV:   5    -0.871629932383E+02    0.19281E-03   -0.37048E-05  6284   0.561E-02    0.170E-02
DAV:   6    -0.871629798944E+02    0.13344E-04   -0.59976E-06  5356   0.259E-02
   1 F= -.87162980E+02 E0= -.87162980E+02  d E =-.294973E-29

band    20 # energy   -0.48257832 # occ.  2.00000000
ion      s     py     pz     px    dxy    dyz    dz2    dxz  x2-y2    tot
    1  0.002  0.000  0.000  0.000  0.000  0.000  0.000  0.000  0.000  0.002
    2  0.000  0.001  0.001  0.003  0.000  0.000  0.000  0.000  0.001  0.006
    3  0.000  0.001  0.001  0.003  0.000  0.000  0.000  0.000  0.001  0.006
    4  0.002  0.000  0.000  0.000  0.000  0.000  0.000  0.000  0.000  0.002
    5  0.000  0.000  0.000  0.000  0.000  0.000  0.000  0.000  0.000  0.000
    6  0.000  0.000  0.000  0.000  0.000  0.000  0.000  0.000  0.000  0.000
    7  0.001  0.001  0.002  0.001  0.000  0.000  0.001  0.000  0.000  0.007
    8  0.002  0.001  0.002  0.001  0.000  0.000  0.001  0.000  0.000  0.007
    9  0.000  0.023  0.000  0.014  0.000  0.004  0.000  0.005  0.000  0.045
   10  0.000  0.015  0.000  0.019  0.000  0.005  0.000  0.002  0.000  0.041
   11  0.000  0.005  0.000  0.000  0.000  0.004  0.000  0.005  0.000  0.014
   12  0.000  0.009  0.000  0.005  0.000  0.004  0.000  0.000  0.000  0.018
   13  0.001  0.002  0.005  0.001  0.000  0.000  0.000  0.000  0.000  0.010
   14  0.001  0.054  0.050  0.142  0.000  0.000  0.000  0.000  0.000  0.248
   15  0.001  0.054  0.048  0.140  0.000  0.000  0.000  0.000  0.000  0.243
   16  0.001  0.003  0.006  0.001  0.000  0.000  0.000  0.000  0.000  0.011
tot    0.012  0.169  0.116  0.330  0.001  0.017  0.001  0.013  0.002  0.661
```

The filled states of r²SCAN, per eV and atom, summed from VASP's projections with a Gaussian of standard deviation 0.15 eV, and the two spectra in barns per eV and atom, are below. Rows with next to no filled states are left out.

| Binding energy (eV) | H s | H p | Li s | Li p | Li d | N s | N p | N d | At 1.5 keV | At 6 keV |
| --- | --- | --- | --- | --- | --- | --- | --- | --- | --- | --- |
| -0.4 | 0.000 | 0.000 | 0.000 | 0.000 | 0.000 | 0.000 | 0.001 | 0.000 | 0.762 | 0.00435 |
| -0.2 | 0.000 | 0.001 | 0.000 | 0.003 | 0.001 | 0.000 | 0.023 | 0.000 | 3.03 | 0.0178 |
| 0.0 | 0.001 | 0.006 | 0.003 | 0.024 | 0.009 | 0.001 | 0.153 | 0.000 | 7.26 | 0.044 |
| 0.2 | 0.003 | 0.010 | 0.007 | 0.046 | 0.016 | 0.002 | 0.288 | 0.000 | 11.1 | 0.0703 |
| 0.4 | 0.004 | 0.010 | 0.010 | 0.046 | 0.014 | 0.003 | 0.270 | 0.000 | 11.7 | 0.0781 |
| 0.6 | 0.002 | 0.006 | 0.008 | 0.030 | 0.008 | 0.002 | 0.168 | 0.000 | 9.61 | 0.0683 |
| 0.8 | 0.001 | 0.004 | 0.010 | 0.014 | 0.004 | 0.002 | 0.094 | 0.000 | 7.71 | 0.0592 |
| 1.0 | 0.003 | 0.006 | 0.021 | 0.019 | 0.006 | 0.003 | 0.142 | 0.000 | 6.59 | 0.0533 |
| 1.2 | 0.001 | 0.003 | 0.011 | 0.010 | 0.003 | 0.001 | 0.073 | 0.000 | 4.47 | 0.0367 |
| 1.4 | 0.000 | 0.000 | 0.001 | 0.001 | 0.000 | 0.000 | 0.008 | 0.000 | 2.07 | 0.0182 |
| 1.6 | 0.000 | 0.000 | 0.000 | 0.000 | 0.000 | 0.000 | 0.001 | 0.000 | 1.88 | 0.0235 |
| 1.8 | 0.003 | 0.000 | 0.000 | 0.002 | 0.001 | 0.002 | 0.015 | 0.000 | 5.43 | 0.0746 |
| 2.0 | 0.018 | 0.002 | 0.003 | 0.014 | 0.006 | 0.012 | 0.092 | 0.000 | 12 | 0.165 |
| 2.2 | 0.029 | 0.004 | 0.005 | 0.024 | 0.008 | 0.018 | 0.144 | 0.000 | 18 | 0.246 |
| 2.4 | 0.032 | 0.004 | 0.012 | 0.029 | 0.006 | 0.018 | 0.153 | 0.000 | 21.7 | 0.294 |
| 2.6 | 0.043 | 0.005 | 0.025 | 0.033 | 0.007 | 0.022 | 0.199 | 0.001 | 23.1 | 0.311 |
| 2.8 | 0.035 | 0.004 | 0.024 | 0.023 | 0.005 | 0.018 | 0.155 | 0.001 | 21.6 | 0.294 |
| 3.0 | 0.022 | 0.002 | 0.013 | 0.014 | 0.003 | 0.015 | 0.091 | 0.000 | 19.2 | 0.271 |
| 3.2 | 0.026 | 0.003 | 0.015 | 0.017 | 0.004 | 0.021 | 0.107 | 0.000 | 16.4 | 0.239 |
| 3.4 | 0.013 | 0.002 | 0.008 | 0.009 | 0.002 | 0.011 | 0.054 | 0.000 | 10.8 | 0.159 |
| 3.6 | 0.002 | 0.000 | 0.001 | 0.001 | 0.000 | 0.001 | 0.007 | 0.000 | 4.48 | 0.066 |
| 4.6 | 0.001 | 0.000 | 0.000 | 0.000 | 0.000 | 0.000 | 0.001 | 0.000 | 0.627 | 0.00391 |
| 4.8 | 0.013 | 0.001 | 0.000 | 0.000 | 0.000 | 0.000 | 0.018 | 0.000 | 2.33 | 0.0148 |
| 5.0 | 0.078 | 0.005 | 0.001 | 0.002 | 0.001 | 0.001 | 0.108 | 0.002 | 5.18 | 0.0332 |
| 5.2 | 0.128 | 0.008 | 0.002 | 0.004 | 0.002 | 0.001 | 0.175 | 0.004 | 7.3 | 0.0476 |
| 5.4 | 0.106 | 0.006 | 0.002 | 0.004 | 0.002 | 0.001 | 0.143 | 0.003 | 7.32 | 0.0489 |
| 5.6 | 0.077 | 0.004 | 0.001 | 0.003 | 0.001 | 0.001 | 0.101 | 0.002 | 6.21 | 0.0424 |
| 5.8 | 0.073 | 0.004 | 0.001 | 0.003 | 0.001 | 0.001 | 0.091 | 0.002 | 5.33 | 0.0376 |
| 6.0 | 0.068 | 0.003 | 0.002 | 0.002 | 0.001 | 0.001 | 0.083 | 0.002 | 4.92 | 0.036 |
| 6.2 | 0.062 | 0.003 | 0.002 | 0.002 | 0.001 | 0.001 | 0.074 | 0.002 | 4.77 | 0.0362 |
| 6.4 | 0.072 | 0.003 | 0.001 | 0.003 | 0.001 | 0.001 | 0.086 | 0.002 | 4.52 | 0.0351 |
| 6.6 | 0.057 | 0.003 | 0.001 | 0.003 | 0.001 | 0.001 | 0.067 | 0.002 | 3.52 | 0.0276 |
| 6.8 | 0.019 | 0.001 | 0.000 | 0.002 | 0.000 | 0.000 | 0.023 | 0.001 | 1.93 | 0.0151 |
| 7.0 | 0.002 | 0.000 | 0.000 | 0.000 | 0.000 | 0.000 | 0.003 | 0.000 | 0.68 | 0.00536 |
| 14.8 | 0.005 | 0.001 | 0.000 | 0.000 | 0.000 | 0.014 | 0.001 | 0.000 | 57.9 | 1.03 |
| 15.0 | 0.060 | 0.009 | 0.002 | 0.005 | 0.002 | 0.171 | 0.009 | 0.000 | 155 | 2.75 |
| 15.2 | 0.161 | 0.023 | 0.005 | 0.013 | 0.006 | 0.453 | 0.024 | 0.001 | 245 | 4.35 |
| 15.4 | 0.136 | 0.019 | 0.005 | 0.010 | 0.004 | 0.373 | 0.020 | 0.001 | 243 | 4.32 |
| 15.6 | 0.077 | 0.010 | 0.004 | 0.005 | 0.002 | 0.200 | 0.011 | 0.001 | 168 | 2.98 |
| 15.8 | 0.037 | 0.004 | 0.003 | 0.002 | 0.001 | 0.094 | 0.005 | 0.000 | 87.1 | 1.55 |
| 16.0 | 0.007 | 0.001 | 0.001 | 0.000 | 0.000 | 0.019 | 0.001 | 0.000 | 33.8 | 0.6 |
| 16.2 | 0.000 | 0.000 | 0.000 | 0.000 | 0.000 | 0.001 | 0.000 | 0.000 | 8.95 | 0.159 |

The peaks at 1.5 keV are below. A peak's place in LAK is the energy that has the same share of the electrons above it.

| Phase | Binding energy (eV) | In LAK (eV) | Height (b/eV per atom) | Made of |
| --- | --- | --- | --- | --- |
| LiH2N | 0.3 ± <0.1 | 0.3 | 11.9 | N p 83%, N s 14% |
| LiH2N | 2.6 ± <0.1 | 2.6 | 23.1 | N s 65%, N p 30% |
| LiH2N | 5.3 ± <0.1 | 5.3 | 7.56 | N p 76%, N s 12%, H s 10% |
| LiH2N | 15.3 ± 0.3 | 15.6 | 257 | N s 99% |

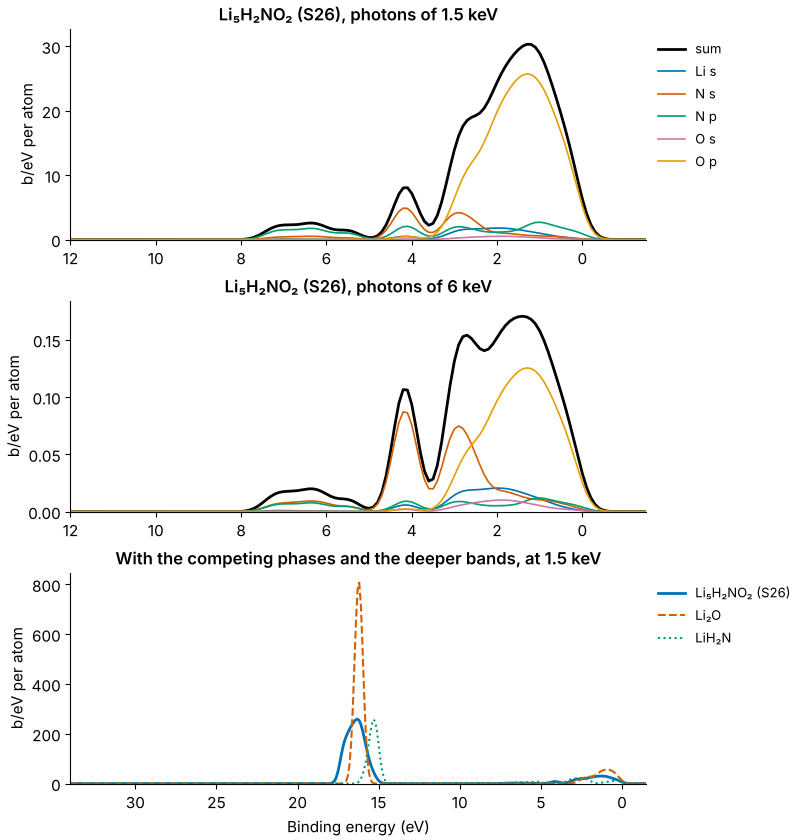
The valence photoemission of Li5H2NO2 (S26) in r²SCAN without spin–orbit coupling, by orbital at two photon energies, and beside its competing phases. Each crystal's energies are counted from its own valence top, or Fermi level if it has no gap, and lines are drawn 0.6 eV wide. The first two panels are scaled to the upper band, so a deeper peak may run off them.

## Wall times

Each is the whole time from the start to the converged result. Like runs can differ several times over from one machine to another.

```
VASP, r²SCAN, valence states, Li5H2NO2 (S26), 60 atoms, 500 eV, 6×4×2 k-points: 15.5 min on 16 virtual CPU cores (Intel(R) Xeon(R) Processor)
VASP, LAK, valence states, Li5H2NO2 (S26), 60 atoms, 500 eV, 6×4×2 k-points: 13.0 min on 16 virtual CPU cores (Intel(R) Xeon(R) Processor)
VASP, r²SCAN, valence states, Li2O, 3 atoms, 500 eV, 10×10×10 k-points: 0.27 min on 16 virtual CPU cores (AMD EPYC)
VASP, LAK, valence states, Li2O, 3 atoms, 500 eV, 10×10×10 k-points: 0.53 min on 16 virtual CPU cores (Intel(R) Xeon(R) Processor)
VASP, r²SCAN, valence states, LiH2N, 16 atoms, 500 eV, 6×6×5 k-points: 1.2 min on 16 virtual CPU cores (AMD EPYC)
VASP, LAK, valence states, LiH2N, 16 atoms, 500 eV, 6×6×5 k-points: 1.0 min on 16 virtual CPU cores (Intel(R) Xeon(R) Processor)
```
